# Growing a film: the amorphous limit and substrates: Sm4Au3Br11, polymorph S6

The nominal charges in Sm4Au3Br11 are Sm +2, Au +1 and Br -1.

Five copies of S1, of 108 atoms each, were melted in the learned potential at 1600 K, which is superheated and no melting point, and held there for 8 ps. Each liquid was relaxed as it stood, and also cooled from 1200 to 320 K at 27.5 K/ps and then relaxed.

To melt it, the crystal was expanded and heated in steps. The slowest element's mean square displacement in each step, as the median of the five, and then in each held liquid over its second half:
```
1200 K  1.15 Å²
1600 K  4.01 Å²
in the liquids: 7.7 5.9 6.6 5.8 9.6 Å²
```

Energies in meV/atom at 0 K. Strongest Bragg peak (S1 has 0.94; above 0.5 not counted as a glass). Share of the nominal anions bonded to another one.
```
melt  quench   E - E(S1)  V/V(S1)  Bragg peak  paired anions
   1  at once      +85.5     1.09        0.19           0.00
   2  at once      +82.7     1.12        0.17           0.00
   3  at once      +89.3     1.07        0.14           0.00
   4  at once      +98.2     1.10        0.12           0.00
   5  at once      +96.8     1.09        0.12           0.00
   1  cooled       +48.9     1.04        0.12           0.00
   2  cooled       +51.4     1.05        0.15           0.00
   3  cooled       +70.1     1.11        0.15           0.00
   4  cooled       +63.8     1.10        0.16           0.00
   5  cooled       +49.9     1.05        0.17           0.00
at once: 5 glasses, lowest +82.7, mean +90.5, standard deviation 6.8
cooled: 5 glasses, lowest +48.9, mean +56.8, standard deviation 9.6
```

The samples are small and were cooled in picoseconds, so a real amorphous film would lie lower, and the limit is an upper bound. The standard deviation is between melts, and leaves out the error of the potential. Only lattices were compared, with nothing calculated of the interface or of reactions at it. Matches in large cells often arise by chance. The potential's own check rates its energies of these glasses as unusually uncertain.

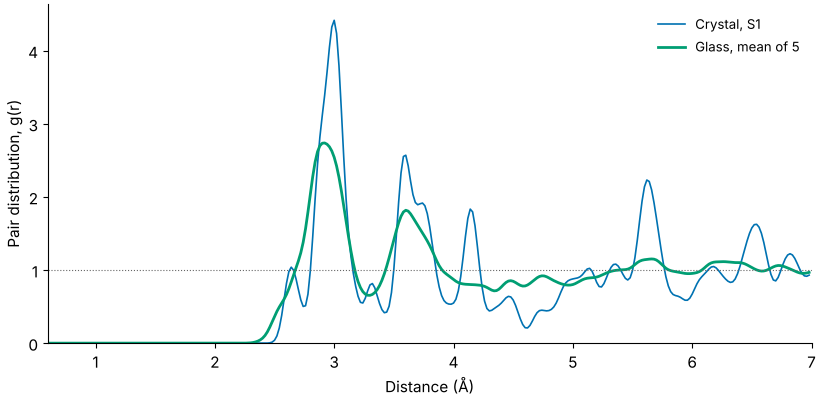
The pair distribution of all atoms in S1 and in the cooled glasses, broadened by 0.05 Å.

Each close polymorph's matches follow. Planes are indexed in the conventional cell on the first line, and a positive strain stretches the film.

```
S6: P-1, a b c 7.445 8.197 18.500, angles 97.8 97.7 99.6, from DFT
substrate  face        film plane  cells, film:substrate  area (Å²)  film's strains (%)
Pt         (1 1 1)     (0 0 1)                       1:9       60.1  +1.89 -1.90
substrates that match: 1 of 29
```

```
S5: P-1, a b c 7.516 8.208 17.291, angles 83.7 87.9 89.6, from DFT
substrates that match: 0 of 29
```

```
S18: P-1, a b c 7.579 8.166 17.091, angles 90.3 94.4 91.4, from DFT
substrates that match: 0 of 29
```

```
S14: P-1, a b c 7.696 8.216 17.420, angles 89.9 79.4 89.6, from DFT
substrates that match: 0 of 29
```

```
S8: P1, a b c 6.770 8.336 19.980, angles 83.8 84.0 72.4, from DFT
substrate  face        film plane  cells, film:substrate  area (Å²)  film's strains (%)
MgO        (0 0 1)     (0 0 1)                       1:6       52.6  +0.47 -2.71
SrTiO3     (1 1 0)     (0 0 1)                       2:5      107.4  +1.59 -1.75
Cu         (1 1 1)     (0 0 1)                      2:19      104.3  -0.67 -2.39
substrates that match: 3 of 29
```

```
S7: P-1, a b c 7.381 8.282 16.938, angles 95.1 93.5 93.5, from DFT
substrates that match: 0 of 29
```

```
S1: P1, a b c 7.455 8.303 18.513, angles 95.9 100.2 105.9, from DFT
substrates that match: 0 of 29
```

```
S2: P1, a b c 7.470 8.358 18.507, angles 96.3 101.3 104.6, from DFT
substrates that match: 0 of 29
```

```
S3: P-1, a b c 7.712 8.258 16.843, angles 82.7 87.0 77.3, from DFT
substrates that match: 0 of 29
```

```
S4: P-1, a b c 7.600 8.265 18.061, angles 96.0 101.3 90.8, from DFT
substrates that match: 0 of 29
```

Those substrates' conventional cells, in Å, as relaxed in r²SCAN+rVV10:
```
Pt       Fm-3m     3.929 3.929 3.929
MgO      Fm-3m     4.187 4.187 4.187
SrTiO3   Pm-3m     3.897 3.897 3.897
Cu       Fm-3m     3.561 3.561 3.561
```
